# Powder patterns and thermal motion: Cr2Se2O7, polymorph S1

DFT here is VASP in r²SCAN+rVV10.

The nominal charges in Cr2Se2O7 are Cr +3, Se +4 and O -2.

The phonons here are calculated in the learned interatomic potential that was used for the structure search.

A powder pattern is how a laboratory would recognise the phase. The lines' places follow from the cell by Bragg's law, λ = 2d sin θ, and their strengths from the structure factor F = Σ f·exp(−2π² g·U·g)·exp(2πi g·r), summed over the atoms. Here g is the reciprocal vector of length 1/d, r an atom's place, U its tensor of mean square displacements, and f its scattering strength. For X-rays f starts at the atomic number and falls with sin θ/λ, and for neutrons it's a fixed length, which doesn't grow with the atomic number. Both come from standard tables for neutral, natural atoms. The wavelength is set to λ = 1.5406 Å (copper Kα₁) throughout.

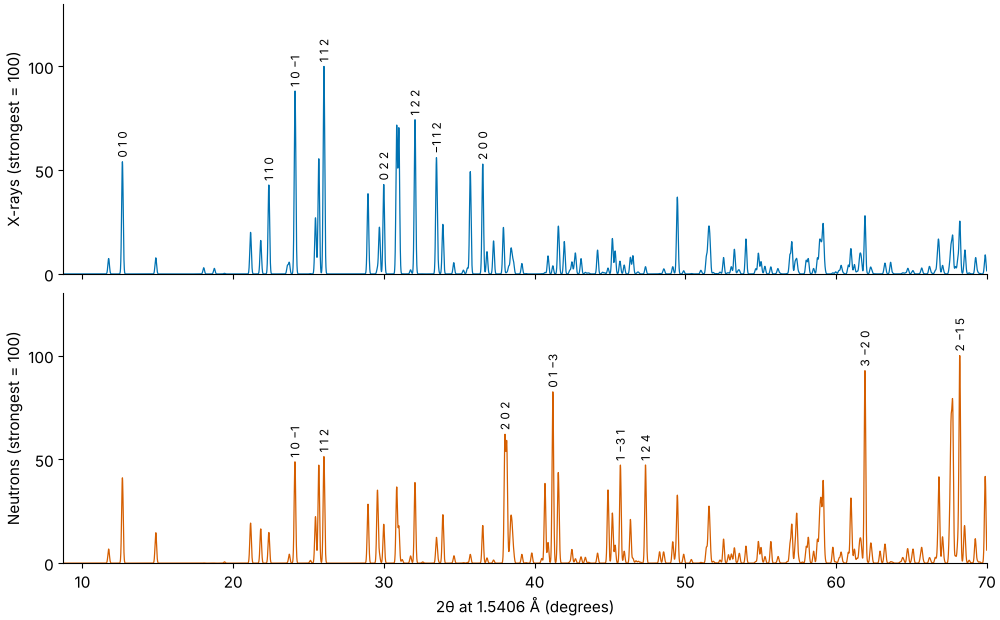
The calculated powder pattern of S1, for X-rays (top) and neutrons (bottom). Lines are given a full width of 0.12°, and some strong peaks are labelled, in the conventional cell of S1, by the reflection that adds the most at their top.

## Polymorph S1

DFT's static cell, in P-1, has a = 5.080, b = 7.226 and c = 8.071 Å, with α = 74.7°, β = 74.5° and γ = 87.3°. The thermal strain comes from the learned potential's phonons in twelve strained cells. To first order it is the elastic compliance times Σ E·γ/V, where E is a mode's energy with its zero-point part, γ its Grüneisen tensor and V the volume. At 300 K that gives 0.39%, 0.31% and 0.33% along a, b and c. The cell then has a = 5.100, b = 7.248 and c = 8.098 Å, with α = 74.8°, β = 74.4° and γ = 87.3°, which is 1.0% larger in volume. The fractional coordinates are left as DFT's.

### Thermal motion

An atom of mass m has U = Σ E·e·e*/(m·ω²), averaged over the mesh's wave vectors and summed over the branches, where E is a mode's energy with its zero-point part and e the atom's part of its eigenvector. These come from the learned potential's harmonic phonons, on a mesh of 12×8×8. A finite mesh misses a little of the longest waves' motion. At 300 K the distinct sites have the following, in Å², with B = 8π²U for the mean.

| Element and Wyckoff letter | x | y | z | Least U | Middle | Greatest | Mean U | B |
| --- | --- | --- | --- | --- | --- | --- | --- | --- |
| O i | 0.4316 | 0.4181 | 0.8217 | 0.0051 | 0.0057 | 0.0099 | 0.0069 | 0.54 |
| O i | 0.0347 | 0.7831 | 0.2494 | 0.0059 | 0.0068 | 0.0187 | 0.0105 | 0.83 |
| O i | 0.3333 | 0.2701 | 0.4207 | 0.0050 | 0.0058 | 0.0094 | 0.0067 | 0.53 |
| O i | 0.1046 | 0.4035 | 0.1401 | 0.0049 | 0.0063 | 0.0089 | 0.0067 | 0.53 |
| O i | 0.4031 | 0.7776 | 0.9005 | 0.0058 | 0.0070 | 0.0147 | 0.0092 | 0.72 |
| O i | 0.1825 | 0.5746 | 0.5499 | 0.0046 | 0.0057 | 0.0100 | 0.0067 | 0.53 |
| O i | 0.1651 | 0.9311 | 0.6237 | 0.0049 | 0.0085 | 0.0182 | 0.0105 | 0.83 |
| Cr i | 0.7139 | 0.3209 | 0.2810 | 0.0040 | 0.0045 | 0.0049 | 0.0044 | 0.35 |
| Cr i | 0.1742 | 0.5247 | 0.3295 | 0.0038 | 0.0048 | 0.0052 | 0.0046 | 0.36 |
| Se i | 0.2703 | 0.1396 | 0.6479 | 0.0047 | 0.0056 | 0.0069 | 0.0057 | 0.45 |
| Se i | 0.3126 | 0.2520 | 0.0289 | 0.0044 | 0.0046 | 0.0061 | 0.0050 | 0.40 |

| T (K) | Mean U of O | Mean U of Cr | Mean U of Se |
| --- | --- | --- | --- |
| 0 | 0.0032 | 0.0014 | 0.0013 |
| 100 | 0.0041 | 0.0020 | 0.0022 |
| 200 | 0.0060 | 0.0032 | 0.0037 |
| 300 | 0.0082 | 0.0045 | 0.0054 |
| 400 | 0.0105 | 0.0059 | 0.0071 |
| 600 | 0.0152 | 0.0086 | 0.0105 |
| 900 | 0.0225 | 0.0129 | 0.0157 |

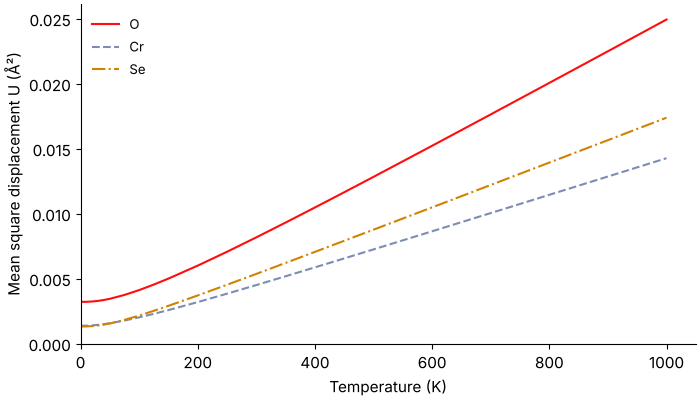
The harmonic mean square displacement along one direction in S1, averaged over directions and over each element's atoms. What remains at 0 K is zero-point motion.

### The strongest X-ray line, worked through

For 1 1 2, d = 3.4214 Å, so 2θ = 26.02° and sin θ/λ = 0.1461 per Å. Each element's sum is over its atoms in the calculated cell of 22, and holds their phases and thermal factors.

| Element | f (electrons) | Sum, real part | Imaginary part |
| --- | --- | --- | --- |
| O | 6.54 | −2.033 | 0.000 |
| Cr | 20.15 | −2.873 | 0.000 |
| Se | 29.35 | −1.971 | 0.000 |

Adding f times each sum gives |F| = 129.0 electrons. The line's strength is |F|² times the number of equivalent reflections, 2, times the Lorentz and polarisation factor (1 + cos²2θ)/(sin²θ·cos θ) = 36.6. Neutrons have the same form without the factor 1 + cos²2θ.

### Lines

From 2θ = 3.1° to 70°, 190 distinct reflections reach 1% of the strongest for X-rays or for neutrons. These are the 150 strongest. Reflections that overlap are listed apart.

| h k l | d (Å) | 2θ (°) | Equivalents | X-ray F (electrons) | X-ray strength (strongest = 100) | Neutron F (fm) | Neutron strength (strongest = 100) |
| --- | --- | --- | --- | --- | --- | --- | --- |
| 0 0 1 | 7.5325 | 11.74 | 2 | 15.5 | 7.4 | 6.3 | 7.6 |
| 0 1 0 | 6.9912 | 12.65 | 2 | 45.1 | 54.0 | 16.8 | 45.8 |
| 0 1 1 | 5.9543 | 14.87 | 2 | 20.1 | 7.8 | 11.8 | 16.4 |
| 1 0 0 | 4.9119 | 18.05 | 2 | 15.2 | 3.0 | 1.2 | 0.1 |
| 1 0 1 | 4.7289 | 18.75 | 2 | 15.0 | 2.7 | 0.9 | 0.1 |
| 1 1 1 | 4.1964 | 21.15 | 2 | 46.5 | 20.0 | 19.0 | 21.5 |
| 1 −1 0 | 4.0682 | 21.83 | 2 | 43.1 | 16.1 | 18.2 | 18.4 |
| 1 1 0 | 3.9717 | 22.37 | 2 | 72.0 | 42.8 | 17.6 | 16.5 |
| 0 0 2 | 3.7663 | 23.60 | 2 | 23.0 | 3.9 | 1.7 | 0.1 |
| 0 1 2 | 3.7476 | 23.72 | 2 | 27.1 | 5.4 | 10.0 | 4.8 |
| 1 0 −1 | 3.6904 | 24.10 | 2 | 87.1 | 53.6 | 32.6 | 49.1 |
| 1 −1 1 | 3.6868 | 24.12 | 2 | 72.3 | 36.9 | 11.4 | 6.0 |
| 0 2 0 | 3.4956 | 25.46 | 2 | 65.5 | 26.9 | 24.5 | 24.9 |
| 1 0 2 | 3.4661 | 25.68 | 2 | 94.7 | 55.4 | 35.9 | 52.6 |
| 1 1 2 | 3.4214 | 26.02 | 2 | 129.0 | 100.0 | 37.9 | 57.3 |
| 1 1 −1 | 3.0824 | 28.94 | 2 | 89.8 | 38.6 | 31.2 | 31.7 |
| 1 2 1 | 3.0182 | 29.57 | 2 | 23.6 | 2.6 | 35.4 | 39.1 |
| 0 1 −2 | 3.0054 | 29.70 | 2 | 70.3 | 22.4 | 11.9 | 4.4 |
| 0 2 2 | 2.9771 | 29.99 | 2 | 98.4 | 43.0 | 26.2 | 20.9 |
| 0 2 −1 | 2.8962 | 30.85 | 2 | 129.8 | 70.4 | 37.5 | 40.6 |
| 1 −2 0 | 2.8830 | 30.99 | 2 | 129.2 | 69.1 | 26.0 | 19.3 |
| 1 2 0 | 2.8143 | 31.77 | 2 | 22.4 | 2.0 | 11.9 | 3.9 |
| 1 2 2 | 2.7892 | 32.06 | 2 | 139.0 | 74.3 | 40.2 | 43.3 |
| −1 1 2 | 2.6738 | 33.49 | 2 | 125.8 | 55.4 | 23.4 | 13.6 |
| 1 0 −2 | 2.6664 | 33.58 | 2 | 32.1 | 3.6 | 7.8 | 1.5 |
| 1 −2 1 | 2.6413 | 33.91 | 2 | 83.7 | 23.9 | 32.8 | 26.1 |
| 1 1 3 | 2.5879 | 34.63 | 2 | 38.5 | 4.8 | 3.2 | 0.2 |
| 0 1 3 | 2.5868 | 34.65 | 2 | 14.0 | 0.6 | 12.7 | 3.7 |
| 1 0 3 | 2.5237 | 35.54 | 2 | 30.1 | 2.8 | 4.2 | 0.4 |
| 0 0 3 | 2.5108 | 35.73 | 2 | 127.3 | 49.3 | 14.7 | 4.7 |
| 2 0 0 | 2.4560 | 36.56 | 2 | 135.3 | 52.9 | 31.0 | 20.2 |
| 2 1 1 | 2.4379 | 36.84 | 2 | 61.4 | 10.7 | 11.6 | 2.8 |
| 0 3 1 | 2.4103 | 37.28 | 2 | 75.7 | 15.9 | 9.1 | 1.7 |
| 1 2 −1 | 2.3703 | 37.93 | 2 | 91.6 | 22.4 | 5.0 | 0.5 |
| 2 0 2 | 2.3644 | 38.03 | 2 | 6.7 | 0.1 | 57.8 | 65.5 |
| −1 2 2 | 2.3570 | 38.15 | 2 | 16.0 | 0.7 | 56.4 | 62.0 |
| 0 2 3 | 2.3493 | 38.28 | 2 | 36.6 | 3.5 | 11.6 | 2.6 |
| 2 −1 1 | 2.3436 | 38.38 | 2 | 17.7 | 0.8 | 19.3 | 7.2 |
| 2 1 2 | 2.3405 | 38.43 | 2 | 56.5 | 8.3 | 25.8 | 12.8 |
| 2 −1 0 | 2.3359 | 38.51 | 2 | 47.4 | 5.8 | 28.2 | 15.2 |
| 0 3 0 | 2.3304 | 38.60 | 2 | 44.3 | 5.0 | 16.7 | 5.3 |
| 2 1 0 | 2.2989 | 39.15 | 2 | 45.0 | 5.0 | 15.9 | 4.7 |
| 0 3 2 | 2.2624 | 39.81 | 2 | 2.6 | 0.0 | 17.4 | 5.5 |
| 1 3 1 | 2.2158 | 40.69 | 2 | 17.8 | 0.7 | 49.7 | 42.8 |
| 1 −1 3 | 2.2053 | 40.89 | 2 | 62.1 | 8.7 | 25.4 | 11.1 |
| 0 1 −3 | 2.1889 | 41.21 | 2 | 42.0 | 3.9 | 73.7 | 92.0 |
| 2 0 −1 | 2.1712 | 41.56 | 2 | 84.6 | 15.6 | 47.8 | 38.2 |
| 1 3 2 | 2.1690 | 41.60 | 2 | 66.9 | 9.7 | 29.2 | 14.2 |
| 2 −1 2 | 2.1511 | 41.97 | 2 | 85.6 | 15.6 | 0.0 | 0.0 |
| 1 −3 0 | 2.1266 | 42.47 | 2 | 52.8 | 5.8 | 21.4 | 7.3 |
| 2 2 1 | 2.1189 | 42.64 | 2 | 37.4 | 2.9 | 2.3 | 0.1 |
| −1 3 1 | 2.1154 | 42.71 | 2 | 66.2 | 9.0 | 12.1 | 2.3 |
| 2 2 2 | 2.0982 | 43.08 | 2 | 60.7 | 7.4 | 14.7 | 3.4 |
| 1 3 0 | 2.0849 | 43.36 | 2 | 19.4 | 0.7 | 14.2 | 3.1 |
| 2 0 3 | 2.0486 | 44.17 | 2 | 77.8 | 11.5 | 18.9 | 5.4 |
| 2 1 −1 | 2.0185 | 44.87 | 2 | 39.3 | 2.8 | 51.9 | 39.3 |
| 1 1 4 | 2.0062 | 45.16 | 2 | 97.2 | 17.0 | 43.2 | 26.9 |
| 2 −2 1 | 1.9986 | 45.34 | 2 | 78.6 | 11.0 | 25.9 | 9.6 |
| 2 2 0 | 1.9859 | 45.65 | 2 | 48.4 | 4.1 | 7.2 | 0.7 |
| 1 −3 1 | 1.9841 | 45.69 | 2 | 33.0 | 1.9 | 60.7 | 52.1 |
| 1 3 3 | 1.9737 | 45.94 | 2 | 49.7 | 4.3 | 21.4 | 6.4 |
| −1 3 2 | 1.9572 | 46.35 | 2 | 68.4 | 8.0 | 41.2 | 23.4 |
| −1 2 3 | 1.9510 | 46.51 | 2 | 55.6 | 5.2 | 9.0 | 1.1 |
| 0 1 4 | 1.9502 | 46.53 | 2 | 47.0 | 3.7 | 10.4 | 1.5 |
| 1 2 4 | 1.9181 | 47.36 | 2 | 46.4 | 3.5 | 62.9 | 52.7 |
| 0 0 4 | 1.8831 | 48.29 | 2 | 12.5 | 0.2 | 21.8 | 6.1 |
| 0 2 4 | 1.8738 | 48.55 | 2 | 31.9 | 1.6 | 19.7 | 5.0 |
| 1 3 −1 | 1.8517 | 49.17 | 2 | 48.2 | 3.5 | 29.0 | 10.5 |
| 2 0 −2 | 1.8452 | 49.35 | 2 | 11.9 | 0.2 | 14.8 | 2.7 |
| 1 1 −3 | 1.8420 | 49.44 | 2 | 85.4 | 10.7 | 24.9 | 7.7 |
| 1 −2 3 | 1.8407 | 49.48 | 2 | 139.1 | 28.4 | 49.1 | 29.8 |
| 0 2 −3 | 1.8266 | 49.89 | 2 | 32.5 | 1.5 | 19.8 | 4.8 |
| 2 1 4 | 1.7765 | 51.39 | 2 | 76.0 | 7.8 | 26.1 | 7.9 |
| 2 3 1 | 1.7730 | 51.50 | 2 | 84.7 | 9.6 | 21.9 | 5.6 |
| 0 4 2 | 1.7710 | 51.56 | 2 | 102.5 | 14.0 | 45.9 | 24.3 |
| 2 2 −1 | 1.7687 | 51.64 | 2 | 94.4 | 11.9 | 29.0 | 9.7 |
| −2 2 2 | 1.7406 | 52.53 | 2 | 78.6 | 7.9 | 34.0 | 12.9 |
| −1 3 3 | 1.7306 | 52.86 | 2 | 17.9 | 0.4 | 20.1 | 4.5 |
| 1 3 4 | 1.7250 | 53.05 | 2 | 52.4 | 3.4 | 20.5 | 4.6 |
| 1 4 1 | 1.7188 | 53.25 | 2 | 97.8 | 11.9 | 27.4 | 8.2 |
| 2 3 3 | 1.7089 | 53.59 | 2 | 32.5 | 1.3 | 21.0 | 4.8 |
| 0 3 4 | 1.6962 | 54.02 | 2 | 118.3 | 16.8 | 28.8 | 8.9 |
| 3 0 2 | 1.6727 | 54.84 | 2 | 85.3 | 8.4 | 30.6 | 9.8 |
| 2 −3 1 | 1.6677 | 55.02 | 2 | 69.5 | 5.6 | 27.7 | 8.0 |
| 0 4 3 | 1.6497 | 55.67 | 2 | 55.0 | 3.4 | 33.7 | 11.6 |
| 3 −1 1 | 1.6363 | 56.17 | 2 | 24.6 | 0.7 | 15.8 | 2.5 |
| 1 1 5 | 1.6162 | 56.93 | 2 | 75.2 | 6.0 | 16.6 | 2.7 |
| −1 4 2 | 1.6158 | 56.95 | 2 | 51.2 | 2.8 | 26.6 | 7.0 |
| 0 4 −1 | 1.6127 | 57.06 | 2 | 119.5 | 15.2 | 45.6 | 20.4 |
| 1 2 −3 | 1.6070 | 57.28 | 2 | 71.4 | 5.4 | 28.8 | 8.1 |
| 1 3 −2 | 1.6043 | 57.39 | 2 | 79.8 | 6.7 | 51.4 | 25.7 |
| 1 2 5 | 1.5885 | 58.02 | 2 | 78.6 | 6.3 | 30.0 | 8.6 |
| 3 1 0 | 1.5852 | 58.15 | 2 | 64.2 | 4.2 | 30.9 | 9.1 |
| −2 1 3 | 1.5843 | 58.18 | 2 | 45.7 | 2.1 | 23.7 | 5.3 |
| 3 0 3 | 1.5763 | 58.51 | 2 | 51.3 | 2.6 | 26.1 | 6.4 |
| 1 −4 1 | 1.5701 | 58.76 | 2 | 87.0 | 7.5 | 36.5 | 12.5 |
| 2 3 4 | 1.5666 | 58.91 | 2 | 118.7 | 13.9 | 48.4 | 21.9 |
| 3 2 2 | 1.5643 | 59.00 | 2 | 105.0 | 10.8 | 55.2 | 28.4 |
| −2 3 2 | 1.5624 | 59.08 | 2 | 82.2 | 6.6 | 27.2 | 6.9 |
| 1 0 5 | 1.5612 | 59.13 | 2 | 54.5 | 2.9 | 24.1 | 5.4 |
| 2 0 −3 | 1.5607 | 59.15 | 2 | 134.9 | 17.8 | 61.7 | 35.3 |
| 0 1 5 | 1.5585 | 59.24 | 2 | 54.9 | 2.9 | 17.5 | 2.8 |
| 3 2 1 | 1.5456 | 59.78 | 2 | 24.5 | 0.6 | 30.6 | 8.5 |
| 1 −3 3 | 1.5329 | 60.33 | 2 | 66.0 | 4.1 | 25.5 | 5.8 |
| 0 3 −3 | 1.5220 | 60.81 | 2 | 67.9 | 4.2 | 25.3 | 5.7 |
| 3 0 −1 | 1.5184 | 60.97 | 2 | 88.1 | 7.1 | 32.8 | 9.5 |
| 3 2 3 | 1.5180 | 60.99 | 2 | 70.5 | 4.5 | 51.7 | 23.7 |
| 2 3 −1 | 1.5165 | 61.05 | 2 | 49.6 | 2.2 | 25.3 | 5.6 |
| 2 1 5 | 1.5129 | 61.22 | 2 | 70.7 | 4.5 | 29.2 | 7.5 |
| 1 4 4 | 1.5054 | 61.55 | 2 | 80.4 | 5.8 | 29.0 | 7.4 |
| −1 3 4 | 1.5041 | 61.61 | 2 | 66.4 | 3.9 | 20.9 | 3.8 |
| 1 1 −4 | 1.5036 | 61.63 | 2 | 28.3 | 0.7 | 20.6 | 3.7 |
| 0 2 −4 | 1.5027 | 61.68 | 2 | 78.8 | 5.5 | 25.3 | 5.6 |
| 3 −2 0 | 1.4975 | 61.91 | 2 | 174.5 | 26.9 | 107.4 | 100.0 |
| 1 4 −1 | 1.4970 | 61.94 | 2 | 32.3 | 0.9 | 17.0 | 2.5 |
| 1 3 5 | 1.4895 | 62.28 | 2 | 56.9 | 2.8 | 28.8 | 7.1 |
| 0 4 4 | 1.4886 | 62.33 | 2 | 17.3 | 0.3 | 20.0 | 3.4 |
| 2 2 5 | 1.4876 | 62.37 | 2 | 36.7 | 1.2 | 18.9 | 3.1 |
| 2 4 3 | 1.4760 | 62.92 | 2 | 1.1 | 0.0 | 27.6 | 6.4 |
| 2 0 5 | 1.4698 | 63.21 | 2 | 59.6 | 3.0 | 26.4 | 5.9 |
| 2 1 −3 | 1.4687 | 63.27 | 2 | 54.6 | 2.5 | 22.8 | 4.4 |
| 3 1 4 | 1.4615 | 63.62 | 2 | 80.8 | 5.4 | 8.3 | 0.6 |
| 1 −1 5 | 1.4454 | 64.41 | 2 | 23.8 | 0.5 | 17.8 | 2.6 |
| 3 0 4 | 1.4392 | 64.72 | 2 | 26.7 | 0.6 | 21.5 | 3.7 |
| 1 −4 2 | 1.4379 | 64.79 | 2 | 42.7 | 1.5 | 19.3 | 3.0 |
| 2 −2 4 | 1.4317 | 65.10 | 2 | 35.7 | 1.0 | 18.6 | 2.8 |
| −2 4 1 | 1.4314 | 65.12 | 2 | 24.5 | 0.5 | 23.3 | 4.4 |
| 3 2 4 | 1.4221 | 65.60 | 2 | 19.7 | 0.3 | 18.1 | 2.6 |
| 3 3 2 | 1.4204 | 65.68 | 2 | 59.5 | 2.7 | 30.8 | 7.6 |
| 2 −3 3 | 1.4108 | 66.19 | 2 | 64.8 | 3.2 | 17.6 | 2.4 |
| 2 3 5 | 1.4034 | 66.58 | 2 | 46.7 | 1.6 | 19.7 | 3.0 |
| 2 −4 1 | 1.4007 | 66.73 | 2 | 92.2 | 6.4 | 22.0 | 3.8 |
| 0 1 −5 | 1.3996 | 66.78 | 2 | 102.4 | 7.9 | 30.0 | 7.0 |
| 3 3 3 | 1.3988 | 66.83 | 2 | 101.0 | 7.6 | 71.2 | 39.4 |
| 2 4 4 | 1.3946 | 67.05 | 2 | 13.6 | 0.1 | 24.9 | 4.8 |
| 1 5 1 | 1.3945 | 67.06 | 2 | 72.2 | 3.9 | 34.3 | 9.1 |
| 1 3 −3 | 1.3859 | 67.53 | 2 | 70.9 | 3.7 | 48.2 | 17.8 |
| 0 5 3 | 1.3842 | 67.63 | 2 | 129.0 | 12.1 | 93.8 | 67.2 |
| −1 1 5 | 1.3822 | 67.74 | 2 | 153.7 | 17.2 | 101.9 | 79.2 |
| −3 1 2 | 1.3790 | 67.92 | 2 | 69.4 | 3.5 | 22.0 | 3.7 |
| 1 5 3 | 1.3765 | 68.06 | 2 | 37.2 | 1.0 | 20.3 | 3.1 |
| −1 5 1 | 1.3761 | 68.08 | 2 | 91.3 | 6.0 | 30.6 | 7.1 |
| 3 0 −2 | 1.3741 | 68.19 | 2 | 25.6 | 0.5 | 22.4 | 3.8 |
| 2 −1 5 | 1.3739 | 68.20 | 2 | 157.9 | 17.9 | 111.8 | 94.4 |
| −2 4 2 | 1.3734 | 68.23 | 2 | 103.7 | 7.7 | 44.5 | 15.0 |
| −1 2 5 | 1.3686 | 68.51 | 2 | 73.0 | 3.8 | 44.5 | 14.8 |
| 3 −2 3 | 1.3676 | 68.56 | 2 | 113.2 | 9.1 | 32.6 | 8.0 |
| 3 −3 0 | 1.3561 | 69.23 | 2 | 38.3 | 1.0 | 37.0 | 10.1 |
| 3 2 −1 | 1.3555 | 69.26 | 2 | 84.5 | 5.0 | 15.3 | 1.7 |
| 1 4 −2 | 1.3448 | 69.89 | 2 | 112.3 | 8.6 | 79.4 | 46.1 |

## Limits

Texture, absorption, anomalous scattering and diffuse scattering are left out. The neutron pattern is the nuclei's alone, with no magnetic lines. No separate long-range electric term is added to the phonons, so the splitting of longitudinal from transverse optical modes is missing at Γ and rough near it.
